# The orderings of Li18ScAlCrGa2FeP12 on framework F2

The nominal charges in Li18ScAlCrGa2FeP12 are Li +1, Sc +3, Al +3, Cr +3, Ga +3, Fe +3 and P -3. This lists ways in which its elements can be arranged on one framework, each relaxed, atoms and cell together. These energies come from a learned interatomic potential, not from DFT, and are for static structures at zero pressure.

Framework F2 was taken from state S194. In its cell of 36 atoms, Li, Al, Sc, Cr, Fe and Ga share sites, which gives 48454560 arrangements. With the shared sites taken as alike it has space group P1, and 1 symmetry operations map the cell on itself. 1168 distinct ones were relaxed. A lattice cluster expansion proposed most of them, by importance sampling, but every energy is the potential's own. In 582 the atoms left the framework as they relaxed.

The mean cell, in Å and degrees: a 5.877, b 10.890, c 10.919, α 64.5, β 74.0, γ 74.1
Its other atoms, in fractional coordinates:
P 0.707 0.661 0.403
P 0.039 0.817 0.573
P 0.877 0.242 0.480
P 0.563 0.070 0.326
P 0.059 0.319 0.063
P 0.381 0.490 0.235
P 0.225 0.910 0.153
P 0.885 0.733 0.989
P 0.408 0.989 0.753
P 0.735 0.152 0.905
P 0.546 0.577 0.822
P 0.219 0.393 0.664
The shared sites:
1 0.405 0.114 0.120
2 0.542 0.446 0.445
3 0.879 0.610 0.612
4 0.374 0.610 0.612
5 0.584 0.203 0.690
6 0.375 0.874 0.374
7 0.723 0.034 0.530
8 0.210 0.159 0.897
9 0.725 0.778 0.781
10 0.879 0.111 0.123
11 0.218 0.269 0.291
12 0.719 0.282 0.277
13 0.882 0.861 0.366
14 0.715 0.527 0.032
15 0.048 0.696 0.200
16 0.545 0.695 0.201
17 0.040 0.449 0.446
18 0.230 0.801 0.756
19 0.582 0.942 0.952
20 0.061 0.931 0.952
21 0.219 0.528 0.030
22 0.086 0.183 0.664
23 0.401 0.369 0.860
24 0.875 0.377 0.856

Each line gives the elements on the shared sites in that order, the space group before relaxing if it isn't P1, the number of arrangements that symmetry makes the same as this one, the relaxed volume in Å³/atom, and the energy in meV per atom above the lowest state of Li18ScAlCrGa2FeP12 that the search found. These are the 100 lowest of the 1168, in no order.

Li Cr Li Li Li Ga Li Ga Li Al Li Li Li Li Li Li Fe Sc Li Li Li Li Li Li, ×1, 16.25, +25.2, left the framework
Li Sc Li Li Li Ga Li Ga Li Li Li Li Al Fe Li Li Li Li Li Li Cr Li Li Li, ×1, 16.26, +22.5, left the framework
Li Li Li Li Li Ga Li Ga Li Li Li Li Al Fe Li Li Li Li Li Li Cr Li Li Sc, ×1, 16.39, +17.1, left the framework
Li Li Li Li Li Fe Li Ga Li Li Ga Li Cr Li Li Li Li Li Sc Li Al Li Li Li, ×1, 16.18, +23.6, left the framework
Li Li Li Li Sc Ga Li Ga Li Al Li Li Li Fe Li Li Li Li Li Li Cr Li Li Li, ×1, 16.19, +23.0, left the framework
Li Li Cr Fe Li Ga Li Ga Li Li Al Li Li Li Li Li Li Li Li Sc Li Li Li Li, ×1, 16.25, +23.8, left the framework
Sc Li Li Li Ga Li Li Li Ga Li Li Li Al Cr Li Li Li Li Li Li Fe Li Li Li, ×1, 16.23, +23.8, left the framework
Li Li Li Li Sc Ga Li Ga Li Li Li Li Li Fe Li Li Li Al Li Li Cr Li Li Li, ×1, 16.33, +20.5, left the framework
Li Li Cr Fe Li Li Li Li Li Li Li Al Li Li Li Li Li Li Sc Ga Li Li Li Ga, ×1, 16.32, +18.3, left the framework
Sc Li Fe Cr Li Li Li Li Li Ga Al Li Li Li Li Li Li Li Ga Li Li Li Li Li, ×1, 16.40, +25.3, left the framework
Li Li Li Li Li Ga Sc Ga Li Li Li Li Li Li Cr Fe Li Li Li Li Li Li Li Al, ×1, 16.28, +17.3, left the framework
Sc Li Fe Cr Li Ga Li Li Li Li Al Li Li Li Li Li Li Li Ga Li Li Li Li Li, ×1, 16.39, +21.2, left the framework
Li Li Li Li Li Li Li Ga Sc Al Li Li Li Li Cr Fe Li Li Li Li Li Li Li Ga, ×1, 16.23, +25.1, left the framework
Li Li Li Li Li Li Sc Ga Li Li Li Li Al Cr Li Li Li Li Li Li Fe Li Li Ga, ×1, 16.37, +14.7, left the framework
Sc Ga Li Li Li Li Li Li Cr Al Li Ga Li Li Li Li Li Fe Li Li Li Li Li Li, ×1, 16.43, +18.4, left the framework
Ga Li Li Ga Li Li Li Li Al Li Cr Fe Li Li Li Li Li Li Sc Li Li Li Li Li, ×1, 16.29, +13.7, left the framework
Li Li Li Li Sc Ga Li Ga Li Li Li Li Al Fe Li Li Li Li Li Li Cr Li Li Li, ×1, 16.34, 0.0, left the framework
Al Ga Li Li Li Li Li Li Cr Sc Li Li Li Li Li Li Ga Fe Li Li Li Li Li Li, ×1, 16.37, +5.1, left the framework
Li Li Li Li Ga Sc Li Ga Li Li Li Li Al Cr Li Li Li Li Li Li Fe Li Li Li, ×1, 16.37, +5.0, left the framework
Li Ga Li Li Li Li Li Ga Cr Al Li Li Li Li Li Sc Li Fe Li Li Li Li Li Li, ×1, 16.15, +20.9, left the framework
Li Li Li Al Li Ga Li Ga Li Li Fe Li Li Li Li Li Li Li Li Sc Cr Li Li Li, ×1, 16.25, +24.3, left the framework
Al Li Li Li Sc Ga Li Ga Li Li Li Li Li Fe Li Li Li Li Li Li Cr Li Li Li, ×1, 16.30, +23.4, left the framework
Sc Li Fe Cr Li Li Li Li Li Li Al Ga Li Li Li Li Li Li Ga Li Li Li Li Li, ×1, 16.42, +17.9, left the framework
Li Li Li Li Ga Li Sc Ga Li Li Li Li Al Cr Li Li Li Li Li Li Fe Li Li Li, ×1, 16.43, +19.3, left the framework
Li Li Li Li Ga Sc Li Al Li Li Li Li Ga Cr Li Li Li Li Li Li Fe Li Li Li, ×1, 16.34, 0.0, left the framework
Li Li Li Li Sc Ga Ga Li Li Li Li Li Li Fe Al Li Li Li Li Li Cr Li Li Li, ×1, 16.23, +14.6, left the framework
Fe Al Li Li Li Li Li Li Ga Cr Li Li Li Li Li Li Ga Sc Li Li Li Li Li Li, ×1, 16.45, +20.5
Ga Cr Li Li Li Li Li Li Ga Al Li Li Li Li Li Li Fe Sc Li Li Li Li Li Li, ×1, 16.34, 0.0, left the framework
Li Li Li Li Sc Ga Al Ga Li Li Li Li Li Fe Li Li Li Li Li Li Cr Li Li Li, ×1, 16.28, +15.8, left the framework
Li Li Li Li Sc Ga Li Ga Li Li Li Li Li Fe Al Li Li Li Li Li Cr Li Li Li, ×1, 16.31, +15.5, left the framework
Li Li Li Li Sc Li Li Ga Li Li Li Li Al Fe Li Ga Li Li Li Li Cr Li Li Li, ×1, 16.29, +12.8, left the framework
Li Li Li Li Sc Ga Li Al Li Li Li Li Ga Fe Li Li Li Li Li Li Cr Li Li Li, ×1, 16.37, +5.0, left the framework
Li Ga Li Li Li Li Li Ga Fe Al Li Li Sc Cr Li Li Li Li Li Li Li Li Li Li, ×1, 16.17, +23.2, left the framework
Ga Cr Li Li Li Li Li Li Sc Al Li Li Li Li Li Li Fe Ga Li Li Li Li Li Li, ×1, 16.34, +0.1, left the framework
Ga Cr Li Li Li Li Li Li Ga Al Li Li Li Li Li Li Fe Li Li Li Sc Li Li Li, ×1, 16.25, +22.5, left the framework
Li Li Li Li Li Ga Sc Ga Li Li Li Li Li Cr Li Fe Li Li Li Li Li Li Li Al, ×1, 16.40, +19.0, left the framework
Li Li Sc Li Ga Li Li Ga Li Li Li Li Al Cr Li Li Li Li Li Li Fe Li Li Li, ×1, 16.15, +21.9, left the framework
Li Li Li Al Li Ga Li Li Li Li Fe Cr Li Li Li Li Li Li Ga Li Li Li Sc Li, ×1, 16.27, +21.3, left the framework
Li Li Li Li Sc Al Li Ga Li Li Li Li Ga Cr Li Li Li Li Li Li Fe Li Li Li, ×1, 16.34, +0.2, left the framework
Li Li Li Ga Li Li Li Ga Li Li Cr Fe Li Li Li Li Li Sc Li Al Li Li Li Li, ×1, 16.30, +24.8, left the framework
Li Li Li Li Li Li Sc Ga Li Li Li Li Ga Cr Li Al Li Li Li Li Fe Li Li Li, ×1, 16.28, +15.5, left the framework
Li Li Li Li Ga Ga Li Al Li Li Li Li Sc Cr Li Li Li Li Li Li Fe Li Li Li, ×1, 16.34, +0.2, left the framework
Li Li Li Ga Li Li Li Li Li Al Cr Fe Li Li Li Li Li Ga Sc Li Li Li Li Li, ×1, 16.28, +19.6, left the framework
Fe Ga Li Li Li Li Li Li Al Cr Li Li Li Li Li Li Ga Sc Li Li Li Li Li Li, ×1, 16.45, +23.9
Li Li Li Li Sc Ga Li Ga Li Li Fe Li Al Li Li Li Li Li Li Li Cr Li Li Li, ×1, 16.33, +24.3, left the framework
Ga Cr Li Ga Li Li Li Li Li Sc Li Li Li Li Li Li Fe Al Li Li Li Li Li Li, ×1, 16.38, +11.5, left the framework
Li Li Li Li Sc Ga Li Ga Li Li Li Li Al Li Fe Li Li Li Li Li Cr Li Li Li, ×1, 16.40, +21.9, left the framework
Li Li Li Li Li Li Sc Ga Li Li Li Li Li Li Cr Fe Li Li Li Li Al Li Li Ga, ×1, 16.32, +13.4, left the framework
Li Li Li Li Sc Ga Li Ga Li Li Li Li Al Cr Li Li Li Li Li Li Fe Li Li Li, ×1, 16.34, +0.1, left the framework
Sc Li Li Li Ga Li Li Ga Li Li Li Li Al Cr Li Li Li Li Li Li Fe Li Li Li, ×1, 16.27, +24.7, left the framework
Li Li Li Li Sc Li Li Al Li Li Li Li Ga Cr Li Ga Li Li Li Li Fe Li Li Li, ×1, 16.34, +13.7, left the framework
Li Li Li Li Li Ga Li Ga Li Li Li Li Al Fe Li Li Li Li Li Sc Cr Li Li Li, ×1, 16.30, +18.2, left the framework
Li Li Li Sc Ga Li Li Ga Li Li Li Li Al Cr Li Li Li Li Li Li Fe Li Li Li, ×1, 16.25, +23.9, left the framework
Li Li Li Li Sc Ga Li Ga Li Li Li Li Li Fe Li Al Li Li Li Li Cr Li Li Li, ×1, 16.37, +13.0, left the framework
Ga Li Li Al Li Li Li Li Ga Li Cr Li Li Li Li Li Li Li Sc Li Fe Li Li Li, ×1, 16.32, +23.6, left the framework
Ga Cr Li Al Li Li Li Li Ga Li Li Li Li Li Li Li Fe Li Sc Li Li Li Li Li, ×1, 16.29, +15.4, left the framework
Li Li Li Li Li Ga Li Ga Li Li Li Li Al Fe Li Li Sc Li Li Li Cr Li Li Li, ×1, 16.30, +18.2, left the framework
Fe Li Li Ga Li Li Li Li Li Cr Li Li Li Li Li Li Ga Al Li Li Sc Li Li Li, ×1, 16.23, +13.3, left the framework
Li Li Li Li Li Ga Li Ga Li Li Li Li Al Fe Li Li Li Li Sc Li Cr Li Li Li, ×1, 16.25, +22.5, left the framework
Li Li Li Li Li Ga Ga Al Li Li Li Li Li Fe Li Li Sc Li Li Li Cr Li Li Li, ×1, 16.10, +17.8, left the framework
Li Li Li Li Li Li Al Ga Li Li Li Sc Li Li Cr Fe Li Li Li Li Li Li Li Ga, ×1, 16.22, +16.9, left the framework
Sc Cr Li Li Li Li Li Li Ga Al Li Li Li Li Li Li Fe Ga Li Li Li Li Li Li, ×1, 16.38, +5.1, left the framework
Li Li Li Li Li Li Ga Al Li Li Li Li Ga Cr Li Li Li Li Sc Li Fe Li Li Li, ×1, 16.18, +18.3, left the framework
Li Li Li Li Li Li Ga Al Li Li Li Li Ga Cr Li Li Sc Li Li Li Fe Li Li Li, ×1, 16.23, +16.9, left the framework
Al Li Li Ga Li Li Li Li Li Li Cr Fe Li Li Li Li Li Ga Sc Li Li Li Li Li, ×1, 16.36, +16.6, left the framework
Li Li Li Ga Li Li Li Li Ga Li Cr Fe Li Li Li Sc Li Li Al Li Li Li Li Li, ×1, 16.23, +13.2, left the framework
Li Li Al Li Li Ga Li Ga Li Li Fe Li Li Li Li Li Li Li Li Sc Cr Li Li Li, ×1, 16.16, +24.6, left the framework
Li Li Li Li Li Li Sc Ga Li Li Li Li Al Li Cr Fe Li Li Li Li Li Li Li Ga, ×1, 16.36, +16.6, left the framework
Sc Ga Li Ga Li Li Li Li Cr Al Li Li Li Li Li Li Li Fe Li Li Li Li Li Li, ×1, 16.40, +14.3, left the framework
Li Li Li Li Li Al Sc Ga Li Li Li Li Ga Cr Li Li Li Li Li Li Fe Li Li Li, ×1, 16.37, +21.7, left the framework
Li Li Li Li Li Li Sc Ga Li Li Li Li Al Cr Li Fe Li Li Li Li Li Li Ga Li, ×1, 16.21, +21.0, left the framework
Li Li Li Li Sc Al Li Ga Li Li Li Li Ga Fe Li Li Li Li Li Li Cr Li Li Li, ×1, 16.34, 0.0, left the framework
Li Li Li Li Li Li Sc Ga Li Li Li Li Al Cr Li Fe Li Li Li Li Li Li Li Ga, ×1, 16.41, +19.4, left the framework
Ga Li Cr Li Li Li Li Li Fe Li Li Al Li Li Li Li Ga Li Sc Li Li Li Li Li, ×1, 16.32, +15.3, left the framework
Li Li Li Li Li Li Sc Ga Li Li Li Li Ga Fe Li Al Li Li Li Li Cr Li Li Li, ×1, 16.26, +15.4, left the framework
Li Li Li Ga Li Li Li Li Ga Al Cr Fe Li Li Li Sc Li Li Li Li Li Li Li Li, ×1, 16.21, +24.7, left the framework
Li Li Li Li Li Li Sc Ga Li Li Li Li Ga Cr Li Fe Li Li Li Li Li Li Li Al, ×1, 16.39, +16.4, left the framework
Li Li Li Li Li Li Li Ga Fe Al Li Li Ga Cr Li Li Sc Li Li Li Li Li Li Li, ×1, 16.25, +20.4, left the framework
Li Li Li Sc Ga Li Li Al Li Li Li Li Ga Cr Li Li Li Li Li Li Fe Li Li Li, ×1, 16.25, +22.5, left the framework
Li Li Li Li Li Ga Li Ga Li Li Li Li Al Fe Li Li Li Li Li Li Cr Li Sc Li, ×1, 16.38, +21.5, left the framework
Li Li Li Li Sc Li Li Ga Li Li Li Li Al Fe Li Li Li Li Li Ga Cr Li Li Li, ×1, 16.34, +24.8, left the framework
Li Li Li Ga Li Li Li Li Al Cr Li Fe Li Li Li Li Ga Li Sc Li Li Li Li Li, ×1, 16.19, +19.9, left the framework
Li Li Li Li Li Ga Sc Ga Li Li Li Li Al Fe Li Li Li Li Li Li Cr Li Li Li, ×1, 16.38, +20.5, left the framework
Sc Ga Li Li Li Li Li Ga Cr Li Al Li Li Li Li Li Li Fe Li Li Li Li Li Li, ×1, 16.14, +19.3, left the framework
Cr Li Li Sc Li Li Li Li Li Fe Li Al Li Li Li Li Ga Ga Li Li Li Li Li Li, ×1, 16.25, +18.6, left the framework
Li Li Li Li Sc Li Li Al Li Ga Li Li Ga Cr Li Li Li Li Li Li Fe Li Li Li, ×1, 16.32, +19.2, left the framework
Li Cr Li Li Li Li Li Ga Sc Al Li Li Li Li Li Li Fe Li Li Ga Li Li Li Li, ×1, 16.36, +24.8, left the framework
Li Li Li Li Sc Ga Li Al Li Li Li Li Ga Cr Li Li Li Li Li Li Fe Li Li Li, ×1, 16.37, +5.1, left the framework
Ga Li Li Al Li Li Li Li Ga Li Cr Fe Li Li Li Li Li Li Sc Li Li Li Li Li, ×1, 16.28, +12.0, left the framework
Sc Li Li Li Ga Li Li Al Li Li Li Li Ga Cr Li Li Li Li Li Li Fe Li Li Li, ×1, 16.26, +22.5, left the framework
Li Li Li Li Sc Li Li Ga Li Li Li Li Al Cr Li Ga Li Li Li Li Fe Li Li Li, ×1, 16.31, +11.4, left the framework
Ga Li Cr Fe Li Li Li Li Li Li Li Al Li Li Li Sc Li Li Li Ga Li Li Li Li, ×1, 16.13, +15.6, left the framework
Ga Cr Li Al Li Li Li Ga Li Li Li Li Li Li Li Li Fe Sc Li Li Li Li Li Li, ×1, 16.44, +17.6, left the framework
Sc Cr Li Li Li Li Li Li Al Ga Li Li Li Li Li Li Fe Ga Li Li Li Li Li Li, ×1, 16.34, +0.1, left the framework
Li Li Li Li Sc Li Ga Ga Li Li Li Li Al Fe Li Li Li Li Li Li Cr Li Li Li, ×1, 16.35, +12.8, left the framework
Li Li Li Li Sc Li Li Ga Li Li Li Li Al Fe Ga Li Li Li Li Li Cr Li Li Li, ×1, 16.38, +11.5, left the framework
Li Li Li Li Al Ga Li Ga Li Li Li Li Sc Fe Li Li Li Li Li Li Cr Li Li Li, ×1, 16.34, 0.0, left the framework
Sc Li Li Al Li Li Li Li Li Li Fe Cr Li Li Li Li Li Ga Ga Li Li Li Li Li, ×1, 16.29, +14.4, left the framework
Li Li Li Li Sc Ga Li Ga Li Li Li Li Al Li Li Li Li Li Li Li Cr Li Fe Li, ×1, 16.37, +20.1, left the framework
Al Li Li Ga Li Li Li Li Li Li Cr Li Li Li Li Li Fe Ga Sc Li Li Li Li Li, ×1, 16.41, +17.6, left the framework

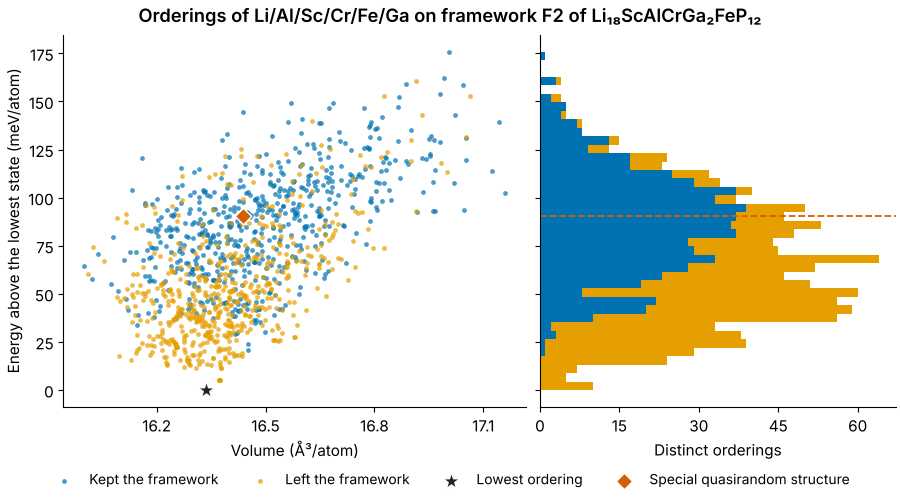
A sample of 1,168 orderings of Li/Al/Sc/Cr/Fe/Ga in the 36-atom cell of framework F2, weighted towards low energies, lies from 0.0 to +175.9 meV/atom once relaxed. The special quasirandom structure lies at +90.2. In 582 the atoms left the framework.
